# Band edges against the vacuum: ZrTa2In3F23, polymorph F2

The nominal charges in ZrTa2In3F23 are Zr +4, Ta +5, In +3 and F -1.

## Set-up

The slabs are cut from polymorph F2, in its state F2-1, as DFT relaxed it. The slabs are those of the surface energies, with the same indices.

A crystal's levels have no zero of their own, so a slab ties them to the vacuum. A thin slab's own levels are moved by its faces and by confinement, so the crystal's edges are carried into it instead, by the potential at the cores of the atoms in its middle. The ionisation energy runs from the valence top to the vacuum, and the electron affinity from the conduction bottom. Both depend on the face, through its dipole.

## The crystal

In r²SCAN+rVV10 on a 5×3×2 mesh, VASP printed the potential at each atom's core, and the levels at the k-points of the two edges:

```
 average (electrostatic) potential at core
       1-121.3920       2-121.2783       3-120.1411       4-120.3168       5-120.4593
       6-121.2838       7-121.0878       8-120.9335       9-120.6696      10-120.7078
      11-119.8133      12-120.6168      13-119.9484      14-120.0382      15-120.6932
      16-121.2076      17-121.0098      18-120.2927      19-120.6210      20-120.0248
      21-120.7689      22-121.0495      23-120.3077      24-120.5506      25-120.1075
      26-120.2928      27-120.0429      28-120.2333      29-120.5687      30-119.9583
      31-120.6257      32-120.8321      33-121.1215      34-120.8102      35-119.9450
      36-119.9613      37-120.4926      38-120.1907      39-120.3999      40-120.5176
      41-120.2975      42-120.3273      43-120.6940      44-120.4454      45-120.8870
      46-119.8718      47-112.8133      48-113.0657      49 -81.8867      50 -81.8321
      51 -81.3979      52 -81.6524      53 -81.7313      54 -81.3919      55-100.8062
      56-100.5535      57-100.1916      58-100.3229

 k-point    11 :       0.4000    0.0000    0.5000
  band No.  band energies     occupation 
    236      -1.3426      2.00000
    237      -1.2864      2.00000
    238      -1.2554      2.00000
    239       4.6551      0.00000
    240       4.7452      0.00000
    241       4.8736      0.00000

 k-point     1 :       0.0000    0.0000    0.0000
  band No.  band energies     occupation 
    236      -1.3339      2.00000
    237      -1.3113      2.00000
    238      -1.2965      2.00000
    239       4.2738      0.00000
    240       4.7032      0.00000
    241       4.7937      0.00000
```

The highest filled level is −1.255 eV and the lowest empty one 4.274, on the crystal's own zero. The band structure of this state, which has more k-points and is given with its DFT results, found its top 0.000 eV above the mesh's, so at −1.255 eV, and a gap of 5.530.

## The (001) face

The slab has 58 atoms in 1 repeat of the crystal, and as cut is 14.9 Å thick. No thicker one was run in DFT.

This is VASP's electrostatic energy of an electron, averaged over planes, on the slab's own zero. Each pair is a height above the slab's middle in Å and the energy in eV.

```
−14.45 4.561; −13.95 4.561; −13.45 4.561; −12.95 4.562; −12.45 4.562; −11.95 4.562; −11.45 4.562; −10.95 4.562; −10.45 4.562; −9.95 4.562; −9.45 4.560; −8.95 4.551; −8.45 4.479; −7.95 3.866; −7.45 0.171; −6.95 −4.313; −6.45 −6.803; −5.95 −5.605; −5.45 −4.326; −4.95 −5.488; −4.45 −3.553; −3.95 −2.227; −3.45 −6.576; −2.95 −5.403; −2.45 −5.739; −1.95 −6.281; −1.45 −8.707; −0.95 −5.211; −0.45 −3.450; 0.05 −4.919; 0.55 −3.213; 1.05 −3.401; 1.55 −3.404; 2.05 −3.874; 2.55 −4.380; 3.05 −3.196; 3.55 −3.814; 4.05 −5.391; 4.55 −5.269; 5.05 −4.721; 5.55 −5.969; 6.05 −7.226; 6.55 −5.635; 7.05 0.525; 7.55 1.578; 8.05 4.517; 8.55 4.902; 9.05 4.952; 9.55 4.962; 10.05 4.966; 10.55 4.969; 11.05 4.971; 11.55 4.972; 12.05 4.973; 12.55 4.974; 13.05 4.974; 13.55 4.974; 14.05 4.974; 14.55 4.974
```

The vacuum level, read 1.5 Å from the cell's edge, is 4.561 eV below the slab and 4.974 above it. It changes by 0.001 eV over the next 0.7 Å inward.

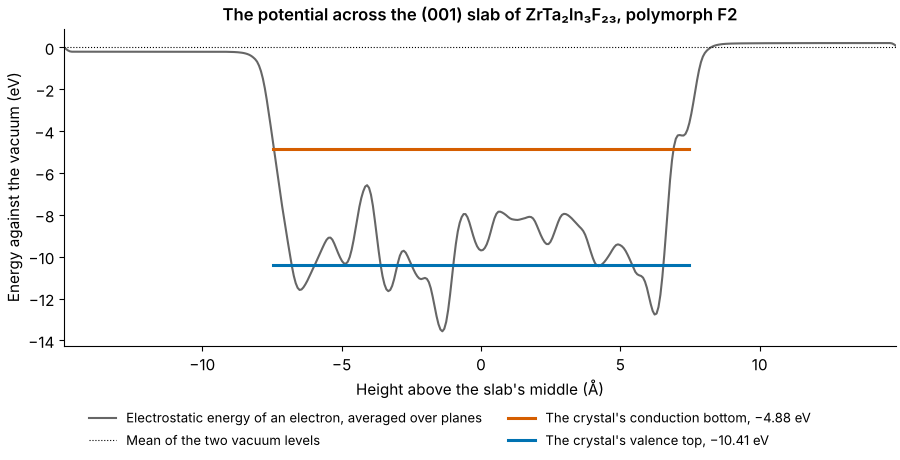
The potential across the (001) slab in r²SCAN+rVV10, with the crystal's band edges placed on it. The step at the cell's edge is the dipole correction.

VASP printed the potential at each atom's core, and the levels at the k-points of the slab's highest filled one and its lowest empty one:

```
 average (electrostatic) potential at core
       1-125.1622       2-125.0904       3-125.1359       4-124.9315       5-125.0195
       6-125.1106       7-125.4609       8-125.3888       9-125.4653      10-125.1988
      11-125.3404      12-125.4027      13-124.2984      14-124.7160      15-124.3527
      16-124.8972      17-124.8095      18-125.0247      19-124.4864      20-124.4341
      21-124.3611      22-124.6724      23-125.0877      24-124.6832      25-124.2079
      26-124.9823      27-124.3795      28-124.4899      29-124.5875      30-124.6102
      31-124.3697      32-124.6356      33-124.6673      34-124.6091      35-125.4892
      36-124.9362      37-124.6632      38-125.5866      39-125.4596      40-124.8174
      41-125.1449      42-124.4712      43-124.2777      44-125.2439      45-125.3332
      46-124.1217      47-117.2204      48-117.4666      49 -86.1724      50 -86.2452
      51 -85.7153      52 -85.7634      53 -85.9472      54 -86.0817      55-104.9262
      56-104.7974      57-104.3855      58-104.9608

 k-point     1 :       0.0000    0.0000    0.0000
  band No.  band energies     occupation 
    236      -5.7119      2.00000
    237      -5.6745      2.00000
    238      -5.5103      2.00000
    239       0.0148      0.00000
    240       0.5190      0.00000
    241       0.5844      0.00000
```

The potential at each atom's core, in eV, is compared with that at the same site of the crystal. The atoms marked as inner give the shift between the two zeros, and the others show how far the face's influence reaches.

| Atom | Height (Å) | In the slab | In the crystal | Shift | Inner |
| --- | --- | --- | --- | --- | --- |
| F 1 | −7.43 | −125.162 | −120.832 | −4.330 |  |
| F 2 | −7.22 | −125.090 | −120.670 | −4.421 |  |
| F 3 | −6.95 | −125.136 | −120.769 | −4.367 |  |
| F 4 | −6.82 | −124.931 | −120.445 | −4.486 |  |
| F 5 | −6.64 | −125.019 | −120.518 | −4.502 |  |
| F 6 | −6.47 | −125.111 | −120.693 | −4.417 |  |
| Ta 55 | −6.04 | −104.926 | −100.553 | −4.373 |  |
| Ta 56 | −5.95 | −104.797 | −100.323 | −4.474 |  |
| F 7 | −5.22 | −125.461 | −121.049 | −4.411 |  |
| F 9 | −4.94 | −125.465 | −121.121 | −4.344 |  |
| F 8 | −4.93 | −125.389 | −120.887 | −4.502 |  |
| F 10 | −4.78 | −125.199 | −120.708 | −4.491 |  |
| F 11 | −4.49 | −125.340 | −120.810 | −4.530 |  |
| F 12 | −4.48 | −125.403 | −121.010 | −4.393 |  |
| F 13 | −3.51 | −124.298 | −119.872 | −4.427 |  |
| In 49 | −3.46 | −86.172 | −81.731 | −4.441 |  |
| In 50 | −3.33 | −86.245 | −81.832 | −4.413 |  |
| F 14 | −3.28 | −124.716 | −120.308 | −4.408 |  |
| F 15 | −2.88 | −124.353 | −119.945 | −4.408 |  |
| F 16 | −2.44 | −124.897 | −120.493 | −4.405 | yes |
| F 17 | −2.37 | −124.809 | −120.327 | −4.482 | yes |
| F 18 | −2.27 | −125.025 | −120.617 | −4.408 | yes |
| F 19 | −1.94 | −124.486 | −120.038 | −4.448 | yes |
| Zr 47 | −1.45 | −117.220 | −112.813 | −4.407 | yes |
| F 20 | −1.42 | −124.434 | −119.961 | −4.473 | yes |
| Zr 48 | −1.33 | −117.467 | −113.066 | −4.401 | yes |
| F 21 | −1.19 | −124.361 | −119.948 | −4.413 | yes |
| F 22 | −0.48 | −124.672 | −120.293 | −4.380 | yes |
| F 23 | −0.36 | −125.088 | −120.694 | −4.394 | yes |
| F 24 | 0.00 | −124.683 | −120.297 | −4.386 | yes |
| F 25 | 0.01 | −124.208 | −119.813 | −4.395 | yes |
| F 26 | 0.11 | −124.982 | −120.621 | −4.361 | yes |
| F 27 | 0.38 | −124.379 | −120.025 | −4.355 | yes |
| In 51 | 1.04 | −85.715 | −81.398 | −4.317 | yes |
| In 52 | 1.15 | −85.763 | −81.392 | −4.371 | yes |
| F 28 | 1.72 | −124.490 | −120.141 | −4.349 | yes |
| F 29 | 2.03 | −124.588 | −120.317 | −4.271 | yes |
| F 30 | 2.27 | −124.610 | −120.233 | −4.377 | yes |
| F 31 | 2.37 | −124.370 | −120.043 | −4.327 | yes |
| F 32 | 2.49 | −124.636 | −120.293 | −4.343 | yes |
| F 33 | 2.77 | −124.667 | −120.459 | −4.208 |  |
| In 53 | 3.44 | −85.947 | −81.652 | −4.295 |  |
| In 54 | 3.51 | −86.082 | −81.887 | −4.195 |  |
| F 34 | 4.07 | −124.609 | −120.400 | −4.209 |  |
| F 35 | 4.26 | −125.489 | −121.278 | −4.211 |  |
| F 36 | 4.31 | −124.936 | −120.551 | −4.386 |  |
| F 37 | 4.58 | −124.663 | −120.569 | −4.094 |  |
| F 38 | 4.83 | −125.587 | −121.392 | −4.195 |  |
| F 39 | 4.87 | −125.460 | −121.284 | −4.176 |  |
| F 40 | 5.37 | −124.817 | −120.626 | −4.192 |  |
| Ta 57 | 5.73 | −104.385 | −100.192 | −4.194 |  |
| Ta 58 | 5.90 | −104.961 | −100.806 | −4.155 |  |
| F 42 | 6.26 | −124.471 | −120.191 | −4.280 |  |
| F 41 | 6.40 | −125.145 | −120.933 | −4.211 |  |
| F 43 | 6.42 | −124.278 | −120.108 | −4.170 |  |
| F 44 | 6.60 | −125.244 | −121.088 | −4.156 |  |
| F 45 | 7.31 | −125.333 | −121.208 | −4.126 |  |
| F 46 | 7.42 | −124.122 | −119.958 | −4.163 |  |

The 21 inner atoms' mean shift is −4.384 eV, with a scatter of 0.029 about a slope that, if it went on, would drop 0.18 eV from the middle to a side.

So the crystal's valence top lies at −1.255 + (−4.384) = −5.639 eV on the slab's zero. The ionisation energy is 4.768 − (−5.639) = 10.406 eV, as the mean of 10.20 below and 10.61 above. The electron affinity is that less the gap, 10.406 − 5.530 = 4.876 eV.

To test the mesh, the slab's starting geometry is run on 3×2×1 and on 4×3×1. The cores' potentials and the planar averages, on each in turn:

```
 average (electrostatic) potential at core
       1-125.1654       2-125.1229       3-125.1529       4-124.9734       5-125.0526
       6-125.1461       7-125.4775       8-125.4155       9-125.4739      10-125.2246
      11-125.3749      12-125.4357      13-124.3230      14-124.7375      15-124.3752
      16-124.9135      17-124.8414      18-125.0504      19-124.5136      20-124.4438
      21-124.3687      22-124.6929      23-125.1049      24-124.7004      25-124.2261
      26-125.0013      27-124.3985      28-124.5109      29-124.5991      30-124.6320
      31-124.3904      32-124.6579      33-124.6880      34-124.5975      35-125.4946
      36-124.9208      37-124.6540      38-125.5485      39-125.4142      40-124.8011
      41-125.1163      42-124.4522      43-124.2619      44-125.2021      45-125.2629
      46-124.0411      47-117.2453      48-117.4852      49 -86.2082      50 -86.2859
      51 -85.7332      52 -85.7812      53 -85.9751      54 -86.0970      55-104.9770
      56-104.8512      57-104.3907      58-104.9406

−13.45 4.539; −11.95 4.538; −10.45 4.536; −8.95 4.523; −7.45 −0.066; −5.95 −5.526; −4.45 −3.490; −2.95 −5.409; −1.45 −8.729; 0.05 −4.940; 1.55 −3.427; 3.05 −3.213; 4.55 −5.342; 6.05 −6.862; 7.55 1.492; 9.05 5.012; 10.55 5.031; 12.05 5.037; 13.55 5.039

 average (electrostatic) potential at core
       1-125.1660       2-125.1236       3-125.1535       4-124.9741       5-125.0533
       6-125.1468       7-125.4784       8-125.4164       9-125.4748      10-125.2255
      11-125.3758      12-125.4366      13-124.3245      14-124.7394      15-124.3770
      16-124.9155      17-124.8434      18-125.0525      19-124.5157      20-124.4463
      21-124.3712      22-124.6951      23-125.1074      24-124.7029      25-124.2284
      26-125.0037      27-124.4009      28-124.5123      29-124.6004      30-124.6335
      31-124.3916      32-124.6592      33-124.6890      34-124.5974      35-125.4947
      36-124.9207      37-124.6540      38-125.5483      39-125.4141      40-124.8006
      41-125.1153      42-124.4513      43-124.2610      44-125.2010      45-125.2614
      46-124.0396      47-117.2474      48-117.4873      49 -86.2093      50 -86.2871
      51 -85.7347      52 -85.7830      53 -85.9756      54 -86.0974      55-104.9774
      56-104.8514      57-104.3894      58-104.9397

−13.45 4.535; −11.95 4.534; −10.45 4.534; −8.95 4.522; −7.45 −0.067; −5.95 −5.528; −4.45 −3.491; −2.95 −5.411; −1.45 −8.731; 0.05 −4.942; 1.55 −3.428; 3.05 −3.214; 4.55 −5.342; 6.05 −6.861; 7.55 1.495; 9.05 5.017; 10.55 5.036; 12.05 5.042; 13.55 5.043
```

The vacuum level less the inner cores' mean is 4.789 − (−120.252) = 125.041 eV on the first, and 4.788 − (−120.254) = 125.042 on the second.

At each point of the relaxation the driver returned the mean vacuum level and the held cores' mean potential, in eV.

| Point | Vacuum | Cores | Difference |
| --- | --- | --- | --- |
| 1 | 4.789 | −120.252 | 125.041 |
| 2 | 4.768 | −120.233 | 125.001 |

For both energies the error in eV is 0.029 for the inner cores' scatter, 0.180 for the field inside, 0.040 for the last step of the relaxation and 0.001 for the mesh, which combine as √(0.029² + 0.180² + 0.040² + 0.001²) = 0.187. The slab's highest filled level lies 0.13 eV above the crystal's valence top. Within the atoms' spheres it is 99% F p, with 88% on the 33% of the atoms that lie within 2.5 Å of the outermost. The slab's lowest empty level lies 0.12 eV above the crystal's conduction bottom. Within the atoms' spheres it is 66% In s, 15% F p and 11% F s, with 7% on the 33% of the atoms that lie within 2.5 Å of the outermost.

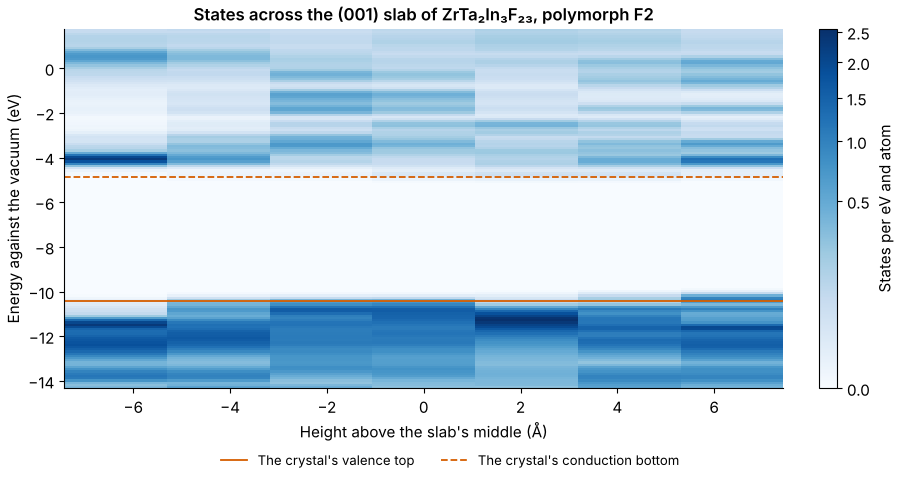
The density of states in slices across the (001) slab in r²SCAN+rVV10, counting only what lies within the atoms' spheres, with each atom shared between its two nearest slices. It comes from a 3×2×1 mesh with each level broadened by a Gaussian of 0.1 eV, so edges are blurred and a wide band can show false dips. The colour scale is stretched at its low end, so that faint states show.

These are the states per eV and atom near the edges, by slices of height in Å. Energies are in eV from the crystal's valence top.

| Energy | −7.4 to −5.3 | −5.3 to −3.2 | −3.2 to −1.1 | −1.1 to 1.1 | 1.1 to 3.2 | 3.2 to 5.3 | 5.3 to 7.4 |
| --- | --- | --- | --- | --- | --- | --- | --- |
| −2.47 | 0.907 | 0.511 | 0.747 | 0.638 | 0.397 | 0.491 | 0.887 |
| −2.27 | 1.367 | 0.908 | 0.886 | 0.807 | 0.497 | 0.756 | 1.136 |
| −2.07 | 1.707 | 1.242 | 0.939 | 0.908 | 0.628 | 1.071 | 1.507 |
| −1.87 | 1.775 | 1.505 | 1.107 | 1.124 | 0.768 | 1.313 | 1.515 |
| −1.67 | 1.628 | 1.659 | 1.098 | 1.106 | 0.956 | 1.206 | 1.323 |
| −1.47 | 1.338 | 1.566 | 1.088 | 1.186 | 1.258 | 1.068 | 1.172 |
| −1.27 | 1.469 | 1.313 | 1.073 | 1.096 | 1.661 | 1.455 | 1.942 |
| −1.07 | 2.325 | 1.255 | 1.208 | 1.162 | 2.131 | 1.266 | 1.331 |
| −0.87 | 1.339 | 0.859 | 1.063 | 1.356 | 2.561 | 1.157 | 0.634 |
| −0.67 | 0.221 | 0.466 | 1.039 | 1.466 | 2.132 | 0.991 | 0.516 |
| −0.47 | 0.058 | 0.677 | 1.580 | 1.596 | 1.395 | 0.912 | 0.759 |
| −0.27 | 0.027 | 0.525 | 1.186 | 1.246 | 0.512 | 0.734 | 0.675 |
| −0.07 | 0.010 | 0.368 | 0.671 | 0.743 | 0.110 | 0.157 | 0.634 |
| 0.13 | 0.001 | 0.047 | 0.083 | 0.092 | 0.029 | 0.179 | 0.959 |
| 0.33 | 0.000 | 0.000 | 0.000 | 0.001 | 0.001 | 0.015 | 0.084 |
| 0.53 | 0.000 | 0.000 | 0.000 | 0.000 | 0.000 | 0.000 | 0.000 |
| 0.73 | 0.000 | 0.000 | 0.000 | 0.000 | 0.000 | 0.000 | 0.000 |
| 0.93 | 0.000 | 0.000 | 0.000 | 0.000 | 0.000 | 0.000 | 0.000 |
| 4.13 | 0.000 | 0.000 | 0.000 | 0.000 | 0.000 | 0.000 | 0.000 |
| 4.33 | 0.000 | 0.000 | 0.000 | 0.000 | 0.000 | 0.000 | 0.000 |
| 4.53 | 0.000 | 0.000 | 0.000 | 0.000 | 0.000 | 0.000 | 0.000 |
| 4.73 | 0.000 | 0.000 | 0.000 | 0.000 | 0.000 | 0.000 | 0.000 |
| 4.93 | 0.000 | 0.000 | 0.000 | 0.000 | 0.000 | 0.000 | 0.000 |
| 5.13 | 0.000 | 0.000 | 0.000 | 0.000 | 0.000 | 0.000 | 0.000 |
| 5.33 | 0.000 | 0.000 | 0.000 | 0.000 | 0.000 | 0.000 | 0.000 |
| 5.53 | 0.000 | 0.001 | 0.002 | 0.013 | 0.027 | 0.022 | 0.004 |
| 5.73 | 0.000 | 0.002 | 0.003 | 0.022 | 0.044 | 0.036 | 0.006 |
| 5.93 | 0.040 | 0.016 | 0.007 | 0.015 | 0.037 | 0.053 | 0.062 |
| 6.13 | 0.937 | 0.340 | 0.094 | 0.072 | 0.161 | 0.361 | 0.708 |
| 6.33 | 2.254 | 0.730 | 0.118 | 0.082 | 0.134 | 0.479 | 1.241 |
| 6.53 | 1.183 | 0.490 | 0.199 | 0.145 | 0.174 | 0.237 | 0.365 |
| 6.73 | 0.186 | 0.295 | 0.363 | 0.217 | 0.223 | 0.293 | 0.260 |
| 6.93 | 0.108 | 0.343 | 0.678 | 0.389 | 0.123 | 0.271 | 0.494 |
| 7.13 | 0.037 | 0.162 | 0.524 | 0.341 | 0.120 | 0.272 | 0.493 |
| 7.33 | 0.040 | 0.198 | 0.416 | 0.193 | 0.074 | 0.089 | 0.077 |
| 7.53 | 0.008 | 0.040 | 0.107 | 0.145 | 0.202 | 0.157 | 0.084 |
| 7.73 | 0.001 | 0.009 | 0.076 | 0.172 | 0.241 | 0.147 | 0.058 |
| 7.93 | 0.001 | 0.013 | 0.125 | 0.273 | 0.386 | 0.242 | 0.082 |

## The hybrid's correction

A semilocal functional usually puts a crystal's filled levels too high and its gap too narrow. The effect of the hybrid HSE06 is found on a thin slab of 58 atoms cut on (001) and relaxed in PET-MAD, and on the crystal. Each is run in both functionals at one geometry, cutoff (500 eV) and mesh, so that those errors cancel. The slab gives the move of the valence top against the vacuum, and the crystal the change of the gap.

The thin slab in r²SCAN+rVV10, with its cycles, its levels at the two edges and its planar average:

```
       N       E                     dE             d eps       ncg     rms          rms(c)
DAV:   1    -0.705028715898E+03   -0.70503E+03   -0.12171E+01  1935   0.212E+01    0.638E+01
DAV:   2    -0.704937434177E+03    0.91282E-01   -0.10337E+00  2310   0.600E+00    0.534E+01
DAV:   3    -0.705183785747E+03   -0.24635E+00   -0.19780E+00  2220   0.946E+00    0.117E+01
DAV:   4    -0.704887388074E+03    0.29640E+00   -0.45834E-01  2325   0.537E+00    0.282E+00
DAV:   5    -0.704850466807E+03    0.36921E-01   -0.20585E-01  2355   0.235E+00    0.162E+00
DAV:   6    -0.704850482358E+03   -0.15551E-04   -0.21069E-02  2355   0.129E+00    0.594E-01
DAV:   7    -0.704848722511E+03    0.17598E-02   -0.10358E-02  2400   0.628E-01    0.200E-01
DAV:   8    -0.704848403376E+03    0.31914E-03   -0.21204E-03  2400   0.384E-01    0.122E-01
DAV:   9    -0.704848354781E+03    0.48595E-04   -0.26433E-04  1950   0.153E-01    0.632E-02
DAV:  10    -0.704848295564E+03    0.59217E-04   -0.37468E-05  1200   0.880E-02    0.502E-02
DAV:  11    -0.704848285060E+03    0.10505E-04   -0.95540E-05  1560   0.878E-02
   1 F= -.70484829E+03 E0= -.70484829E+03  d E =-.159513E-47

 k-point     1 :       0.0000    0.0000    0.0000
  band No.  band energies     occupation 
    236      -5.7198      2.00000
    237      -5.6140      2.00000
    238      -5.4681      2.00000
    239       0.0013      0.00000
    240       0.4793      0.00000
    241       0.5581      0.00000

−14.45 4.521; −13.95 4.520; −13.45 4.520; −12.95 4.519; −12.45 4.518; −11.95 4.517; −11.45 4.516; −10.95 4.516; −10.45 4.515; −9.95 4.516; −9.45 4.516; −8.95 4.508; −8.45 4.435; −7.95 3.777; −7.45 −0.072; −6.95 −4.601; −6.45 −6.790; −5.95 −5.529; −5.45 −4.251; −4.95 −5.546; −4.45 −3.486; −3.95 −2.212; −3.45 −6.607; −2.95 −5.400; −2.45 −5.725; −1.95 −6.288; −1.45 −8.716; −0.95 −5.221; −0.45 −3.459; 0.05 −4.927; 0.55 −3.222; 1.05 −3.411; 1.55 −3.415; 2.05 −3.882; 2.55 −4.374; 3.05 −3.203; 3.55 −3.785; 4.05 −5.136; 4.55 −5.334; 5.05 −4.642; 5.55 −5.819; 6.05 −6.858; 6.55 −5.951; 7.05 0.361; 7.55 1.496; 8.05 4.542; 8.55 4.959; 9.05 5.013; 9.55 5.023; 10.05 5.029; 10.55 5.032; 11.05 5.036; 11.55 5.039; 12.05 5.041; 12.55 5.043; 13.05 5.045; 13.55 5.046; 14.05 5.047; 14.55 5.048
```

The crystal in r²SCAN+rVV10:

```
       N       E                     dE             d eps       ncg     rms          rms(c)
DAV:   1    -0.705835428726E+03   -0.70584E+03   -0.12175E+01  3987   0.211E+01    0.675E+01
DAV:   2    -0.705511370502E+03    0.32406E+00   -0.10054E+00  4593   0.778E+00    0.408E+01
DAV:   3    -0.705525360680E+03   -0.13990E-01   -0.35514E-01  4629   0.440E+00    0.164E+00
DAV:   4    -0.705511656834E+03    0.13704E-01   -0.90104E-02  4125   0.307E+00    0.744E-01
DAV:   5    -0.705511391631E+03    0.26520E-03   -0.15745E-02  4647   0.698E-01    0.983E-01
DAV:   6    -0.705512264924E+03   -0.87329E-03   -0.74519E-03  4386   0.639E-01    0.160E+00
DAV:   7    -0.705511694079E+03    0.57084E-03   -0.24850E-03  4413   0.489E-01    0.138E-01
DAV:   8    -0.705511498933E+03    0.19515E-03   -0.75622E-04  4143   0.170E-01    0.668E-02
DAV:   9    -0.705511384674E+03    0.11426E-03   -0.38868E-05  1929   0.875E-02    0.104E-01
DAV:  10    -0.705511404081E+03   -0.19408E-04   -0.17526E-05  1884   0.701E-02    0.388E-02
DAV:  11    -0.705511400369E+03    0.37123E-05   -0.11241E-05  1713   0.544E-02
   1 F= -.70551140E+03 E0= -.70551140E+03  d E =-.371057E-59

 k-point     2 :       0.3333    0.0000    0.0000
  band No.  band energies     occupation 
    236      -1.3392      2.00000
    237      -1.2889      2.00000
    238      -1.2607      2.00000
    239       4.6378      0.00000
    240       4.7405      0.00000
    241       4.8775      0.00000

 k-point     1 :       0.0000    0.0000    0.0000
  band No.  band energies     occupation 
    236      -1.3333      2.00000
    237      -1.3104      2.00000
    238      -1.2958      2.00000
    239       4.2755      0.00000
    240       4.7033      0.00000
    241       4.7939      0.00000
```

The thin slab in HSE06, with its cycles, its levels at the two edges and its planar average:

```
       N       E                     dE             d eps       ncg     rms          rms(c)
DAV:   1    -0.436924359954E+03   -0.43692E+03   -0.74326E-05  1845   0.742E-02    0.703E-02
DAV:   2    -0.436924348480E+03    0.11474E-04   -0.34480E-06   930   0.360E-02    0.489E-02
DAV:   3    -0.436924349311E+03   -0.83066E-06   -0.79770E-05  1830   0.503E-02    0.737E-02
DAV:   4    -0.436924345394E+03    0.39170E-05   -0.24521E-06   870   0.288E-02    0.563E-02
DAV:   5    -0.436924346826E+03   -0.14322E-05   -0.15607E-06   780   0.188E-02
   1 F= -.43692435E+03 E0= -.43692435E+03  d E =-.456327E-36

 k-point     1 :       0.0000    0.0000    0.0000
  band No.  band energies     occupation 
    236      -6.8743      2.00000
    237      -6.7206      2.00000
    238      -6.5831      2.00000
    239       0.3387      0.00000
    240       0.8650      0.00000
    241       0.9541      0.00000

−14.45 4.605; −13.95 4.605; −13.45 4.605; −12.95 4.605; −12.45 4.605; −11.95 4.605; −11.45 4.605; −10.95 4.605; −10.45 4.605; −9.95 4.604; −9.45 4.603; −8.95 4.593; −8.45 4.516; −7.95 3.850; −7.45 −0.014; −6.95 −4.580; −6.45 −6.834; −5.95 −5.617; −5.45 −4.331; −4.95 −5.601; −4.45 −3.539; −3.95 −2.277; −3.45 −6.675; −2.95 −5.463; −2.45 −5.791; −1.95 −6.372; −1.45 −8.830; −0.95 −5.311; −0.45 −3.527; 0.05 −4.991; 0.55 −3.299; 1.05 −3.501; 1.55 −3.498; 2.05 −3.949; 2.55 −4.441; 3.05 −3.282; 3.55 −3.865; 4.05 −5.204; 4.55 −5.391; 5.05 −4.711; 5.55 −5.912; 6.05 −6.935; 6.55 −5.972; 7.05 0.390; 7.55 1.544; 8.05 4.598; 8.55 5.013; 9.05 5.064; 9.55 5.070; 10.05 5.071; 10.55 5.072; 11.05 5.072; 11.55 5.072; 12.05 5.072; 12.55 5.072; 13.05 5.072; 13.55 5.072; 14.05 5.072; 14.55 5.072
```

The crystal in HSE06:

```
       N       E                     dE             d eps       ncg     rms          rms(c)
DAV:   1    -0.436471900868E+03   -0.43647E+03   -0.57109E-05  3588   0.665E-02    0.431E-01
DAV:   2    -0.436471900318E+03    0.54968E-06   -0.11800E-05  1704   0.468E-02    0.420E-01
DAV:   3    -0.436472150046E+03   -0.24973E-03   -0.81543E-04  4092   0.254E-01    0.167E+00
DAV:   4    -0.436471873115E+03    0.27693E-03   -0.36075E-04  4104   0.224E-01    0.555E-01
DAV:   5    -0.436471898482E+03   -0.25366E-04   -0.15552E-04  3876   0.566E-02    0.626E-01
DAV:   6    -0.436471913614E+03   -0.15133E-04   -0.16982E-05  2016   0.543E-02    0.745E-02
DAV:   7    -0.436471910341E+03    0.32730E-05   -0.22375E-06  1488   0.247E-02    0.461E-02
DAV:   8    -0.436471906910E+03    0.34311E-05   -0.23572E-06  1488   0.246E-02
   1 F= -.43647191E+03 E0= -.43647191E+03  d E =-.380190E-53

 k-point     2 :       0.3333    0.0000    0.0000
  band No.  band energies     occupation 
    236      -2.4194      2.00000
    237      -2.3445      2.00000
    238      -2.3375      2.00000
    239       5.0763      0.00000
    240       5.1888      0.00000
    241       5.3291      0.00000

 k-point     1 :       0.0000    0.0000    0.0000
  band No.  band energies     occupation 
    236      -2.4227      2.00000
    237      -2.3748      2.00000
    238      -2.3550      2.00000
    239       4.6864      0.00000
    240       5.1559      0.00000
    241       5.2459      0.00000
```

| eV | r²SCAN+rVV10 | HSE06 |
| --- | --- | --- |
| Slab (2×1×1): vacuum level | 4.783 | 4.838 |
| Slab: highest filled level | −5.468 | −6.583 |
| Slab: their difference | 10.251 | 11.421 |
| Crystal (3×2×1): highest filled level | −1.261 | −2.337 |
| Crystal: lowest empty level | 4.276 | 4.686 |
| Crystal: gap on that mesh | 5.537 | 7.023 |

HSE06 changes the ionisation energy by 11.421 − 10.251 = +1.170 eV, and the gap by +1.486 eV, to 7.02. The electron affinity therefore changes by −0.316 eV. These changes are applied to every face, which assumes that the thin slab's levels respond as the crystal's do. As a test, the thin slab's own gap goes from 5.469 to 6.922 eV, a change that differs from the crystal's by 0.033 eV. That is taken as the error of the shift, though it tests the gap and not the valence top alone.

## The alignment

| Face | Ionisation energy, r²SCAN+rVV10 (eV) | Electron affinity (eV) | Ionisation energy, shifted by HSE06 (eV) | Electron affinity (eV) |
| --- | --- | --- | --- | --- |
| (001) | 10.41 | 4.88 | 11.58 | 4.56 |

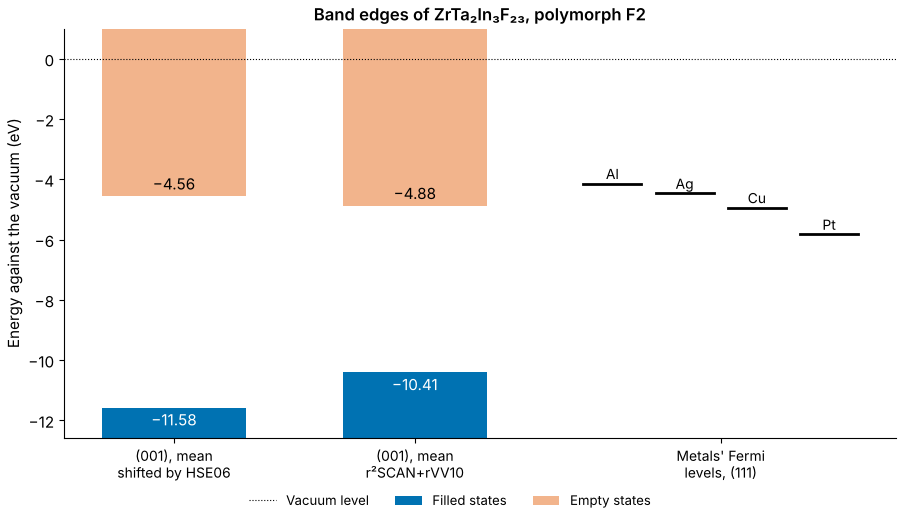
The band edges against the vacuum, face by face, beside the Fermi levels of metals as calculated in r²SCAN+rVV10. A mean is that of a slab's two unlike sides.

In r²SCAN+rVV10 the (001) slab has no state as much as 0.15 eV inside the crystal's gap, on its k-mesh.

By the Schottky–Mott rule a metal of work function Φ has a barrier of Φ less the affinity for electrons, and of the ionisation energy less Φ for holes. A negative barrier means that carriers spill in. Real interfaces have states of their own, which draw the barriers toward a common value. The metals' work functions come from (111) slabs, calculated in r²SCAN+rVV10 by the same method. For each, the Fermi level and the planar average were:

```
Al, 9 layers, 20×20×1 mesh

 E-fermi :   4.0038     XC(G=0):  -7.6679     alpha+bet : -9.9940

−14.64 8.146; −13.14 8.146; −11.64 8.032; −10.14 3.371; −8.64 −3.695; −7.14 −11.490; −5.64 3.044; −4.14 −6.661; −2.64 −9.401; −1.14 3.188; 0.36 −9.142; 1.86 −6.858; 3.36 3.047; 4.86 −11.383; 6.36 −4.547; 7.86 2.814; 9.36 −13.411; 10.86 7.278; 12.36 8.130; 13.86 8.147; 15.36 8.145
```

So Al has 8.146 − (4.004) = 4.14 eV.

```
Ag, 9 layers, 20×20×1 mesh

 E-fermi :   3.0705     XC(G=0):  -8.9833     alpha+bet : -6.3007

−15.12 7.538; −13.62 7.537; −12.12 7.489; −10.62 5.384; −9.12 −10.134; −7.62 −4.396; −6.12 2.654; −4.62 −13.264; −3.12 0.235; −1.62 −0.237; −0.12 −13.071; 1.38 2.918; 2.88 −5.026; 4.38 −9.917; 5.88 3.656; 7.38 −9.875; 8.88 −4.741; 10.38 3.585; 11.88 7.450; 13.38 7.536; 14.88 7.538
```

So Ag has 7.538 − (3.070) = 4.47 eV.

```
Cu, 10 layers, 22×22×1 mesh

 E-fermi :   1.7365     XC(G=0):  -9.4817     alpha+bet : -7.3724

−14.81 6.679; −13.31 6.674; −11.81 6.627; −10.31 4.255; −8.81 −5.879; −7.31 −8.695; −5.81 −1.137; −4.31 0.255; −2.81 −7.567; −1.31 −7.301; 0.19 0.661; 1.69 −1.623; 3.19 −9.003; 4.69 −5.147; 6.19 1.355; 7.69 −3.765; 9.19 −9.046; 10.69 5.743; 12.19 6.656; 13.69 6.675; 15.19 6.680
```

So Cu has 6.679 − (1.736) = 4.94 eV.

```
Pt, 9 layers, 20×20×1 mesh

 E-fermi :   4.3449     XC(G=0): -10.1580     alpha+bet : -9.2344

−14.69 10.172; −13.19 10.170; −11.69 10.127; −10.19 6.765; −8.69 −10.223; −7.19 −10.721; −5.69 3.965; −4.19 −12.144; −2.69 −10.215; −1.19 3.995; 0.31 −12.902; 1.81 −9.117; 3.31 3.831; 4.81 −13.684; 6.31 −8.427; 7.81 4.113; 9.31 −14.334; 10.81 9.616; 12.31 10.164; 13.81 10.171; 15.31 10.172
```

So Pt has 10.172 − (4.345) = 5.83 eV.

The barriers are those on (001), as the mean of its two sides, in the HSE06-shifted levels, whose ionisation energy is 11.58 eV and affinity 4.56 eV.

| Metal | Φ on (111) (eV) | Barrier for electrons (eV) | Barrier for holes (eV) |
| --- | --- | --- | --- |
| Al | 4.14 | −0.42 | 7.43 |
| Ag | 4.47 | −0.09 | 7.11 |
| Cu | 4.94 | 0.38 | 6.63 |
| Pt | 5.83 | 1.27 | 5.75 |

## Wall times

VASP, r²SCAN+rVV10: the crystal of 58 atoms on a 5×3×2 mesh took 25 minutes on a machine with 16 CPU cores. VASP, HSE06 and r²SCAN+rVV10 together: the crystal of 58 atoms on a 3×2×1 mesh took 86 minutes on a machine with 60 CPU cores. VASP, HSE06 and r²SCAN+rVV10 together: the thin slab of 58 atoms on a 2×1×1 mesh took 46 minutes on half of a machine with 60 CPU cores.

## Result

On (001), the lowest of the faces that give band edges in DFT, the ionisation energy is 11.58 ± 0.19 eV and the electron affinity 4.56 ± 0.19 eV in the HSE06-shifted levels, with a gap of 7.02 eV. These are the means of its two unlike sides. The error in eV is 0.029 for the inner cores' scatter, 0.180 for the field inside, 0.040 for the last step of the relaxation, 0.001 for the mesh and 0.033 for the hybrid's shift, which combine as √(0.029² + 0.180² + 0.040² + 0.001² + 0.033²) = 0.190, and leaves out the functional's own. In r²SCAN+rVV10 they are 10.41 and 4.88 eV, which shows how much the functional matters.

By the Schottky–Mott rule, which ignores the interface's own states, the barrier for electrons from Al is none, and that for holes from Pt is 5.75 eV. Water's redox levels weren't simulated, so nothing is claimed about splitting it.

## Limits

The faces are clean and in vacuum. Water, adsorbates or another termination add dipoles, which would move these levels. Spin–orbit coupling is left out, and would move an edge that lies on a heavy element.
